# Polymorphs under pressure: Na2Li2TiSiF12, polymorph S40

DFT here is VASP in r²SCAN+rVV10.

The nominal charges in Na2Li2TiSiF12 are Na +1, Li +1, Ti +4, Si +4 and F -1.

## The polymorphs of Na2Li2TiSiF12 under pressure

Pressure favours the denser polymorph, since its free energy rises at a rate equal to its volume. All are counted from S40, which has the lowest free energy at 300 K among those calculated in DFT, though it need not have the lowest static energy. To first order, one that lies ΔF above it and differs in volume by ΔV overtakes it at P = −ΔF/ΔV, where one GPa times one Å³ is 6.2415 meV. The static energy ΔE gives a second estimate, without vibrations or the orderings' entropy.

No new runs are needed for this. A static energy is that of the polymorph's lowest state, as it was relaxed for the ranking in r²SCAN+rVV10, with no spin–orbit coupling, and a volume is the mean over its states by their shares at 300 K. The free energies are those of the polymorphs' ranking, which adds the learned potential's harmonic vibrations and the orderings' entropy to DFT's energies. A relaxation settles a volume only roughly, so a ΔV within a chosen 0.5%, here 0.054 Å³/atom, is taken to leave the crossing unresolved.

| polymorph | volume (Å³/atom) | ΔV (Å³/atom) | ΔF at 300 K (meV/atom) | static ΔE (meV/atom) | crossing at 300 K (GPa) | static crossing (GPa) |
| --- | --- | --- | --- | --- | --- | --- |
| S40 | 10.786 | 0.000 | 0.00 | 0.00 | — | — |
| F1 | 11.316 | +0.530 | +0.68 | +2.88 | none | none |
| S45 | 11.299 | +0.513 | +2.20 | +4.95 | none | none |
| F2 | 11.339 | +0.553 | +3.87 | +4.65 | none | none |
| F3 | 11.356 | +0.570 | +4.06 | +4.89 | none | none |
| S51 | 11.132 | +0.346 | +4.61 | +4.76 | none | none |
| S34 | 11.345 | +0.559 | +4.81 | +5.37 | none | none |
| S35 | 11.349 | +0.563 | +4.99 | +5.18 | none | none |
| S441 | 10.921 | +0.135 | +8.05 | +11.20 | none | none |
| S365 | 11.366 | +0.580 | +12.18 | +14.26 | none | none |
| S450 | 11.487 | +0.701 | +15.20 | +15.86 | none | none |
| S560 | 12.175 | +1.389 | +21.36 | +25.50 | none | none |
| F4 | 11.228 | +0.442 | +21.66 | +27.84 | none | none |

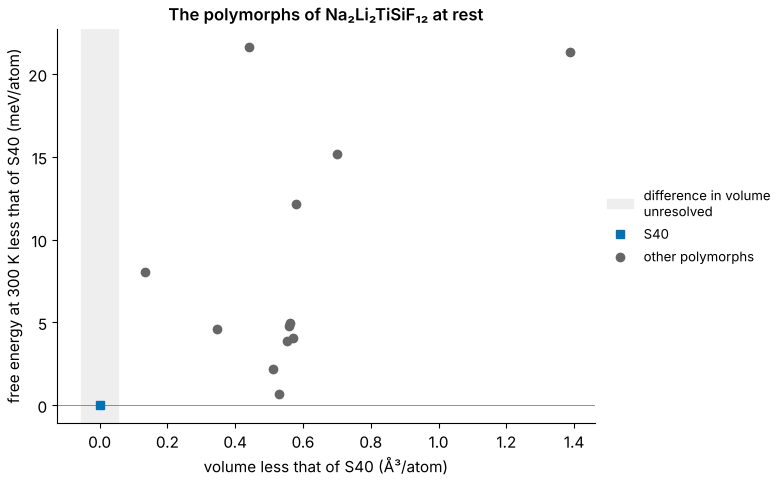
Each polymorph's free energy at 300 K against its static volume, both counted from those of S40. Pressure favours the points to the left.

First order neglects that two polymorphs may compress differently, so it holds only at a pressure that is small beside the bulk modulus. That of S40 is 51.7 GPa, and the order is followed to a fifth of it, 10.3 GPa. No polymorph that is more than 0.5% denser overtakes S40 at 300 K up to 10.3 GPa.

### How far to trust it

The thermal terms are the learned potential's and harmonic, which is poor for a polymorph with soft modes, and nothing here measures their error. The volumes are static ones at rest, so thermal expansion is left out. Only polymorphs that were calculated in DFT are compared, so a denser one that is high at rest would be missed, and so would decomposition into other compounds.
